# Phonon polaritons: CoSn4S2N2O12, polymorph S6

The nominal charges in CoSn4S2N2O12 are Co +2, Sn +4, S +6, N -3 and O -2.

The modes are from r²SCAN+rVV10 with a Hubbard U of 4.58 eV on Co, and the response to a field from HSE06, in our DFT code. The log of the vibrations tells of the spins and the U.

Light and a polar vibration of the same frequency mix into a phonon polariton. Its wave vector is k = 2πν√ε(ν), where ε(ν) is ε∞ plus each mode's S/(ν₀² − ν²). The strengths S follow from the Born charges and the modes, and are printed in the log of the infrared spectrum.

With ε∞ of 3.260, 3.540 and 2.820 along x, y and z, and without damping, these give the following. A dash marks a negative permittivity, at which no wave travels. Only the diagonal is used, which is approximate in a crystal of this low symmetry.

| cm⁻¹ | ε xx | ε yy | ε zz | k/2π along x, y, z's fields (cm⁻¹) |
| --- | --- | --- | --- | --- |
| 40.4 | 8.99 | 7.52 | 7.17 | 121 111 108 |
| 80.4 | 9.17 | 6.98 | 5.39 | 244 212 187 |
| 120.4 | 11.33 | 7.15 | 8.52 | 405 322 351 |
| 160.4 | 12.57 | -2.26 | 6.85 | 569 – 420 |
| 200.4 | 5.89 | 6.54 | -1.00 | 486 512 – |
| 240.4 | 60.93 | 7.73 | 3.17 | 1876 668 428 |
| 280.4 | -9.49 | 6.83 | 4.11 | – 733 569 |
| 320.4 | -13.24 | 8.61 | -8.69 | – 940 – |
| 360.4 | 1.82 | 10.69 | 1.38 | 487 1178 423 |
| 400.4 | 1.76 | 40.27 | 2.94 | 532 2541 686 |
| 440.4 | 3.44 | 19.25 | 3.57 | 817 1932 832 |
| 480.4 | 5.02 | 1.36 | 4.11 | 1076 560 973 |
| 520.4 | 12.68 | -5.04 | 0.57 | 1853 – 393 |
| 560.4 | 91.39 | -3.36 | 16.54 | 5357 – 2279 |
| 600.4 | -7.08 | -0.10 | 4.19 | – – 1229 |
| 640.4 | -61.07 | 2.82 | 2.05 | – 1075 917 |
| 680.4 | -6.01 | 1.18 | -10.12 | – 739 – |
| 720.4 | 0.39 | 1.65 | -0.36 | 453 926 – |
| 760.4 | 0.66 | 2.17 | 0.23 | 616 1119 363 |
| 800.4 | 1.41 | 2.51 | 1.32 | 950 1269 921 |
| 840.4 | 1.86 | 2.82 | 1.74 | 1146 1411 1109 |
| 880.4 | 2.18 | 3.15 | 1.99 | 1299 1563 1241 |
| 920.4 | 2.48 | 3.71 | 2.17 | 1449 1774 1355 |
| 960.4 | 3.01 | 8.35 | 2.39 | 1667 2776 1485 |
| 1000.4 | 1.92 | 1.78 | 2.01 | 1384 1333 1417 |
| 1040.4 | -0.93 | 2.70 | 2.27 | – 1708 1567 |
| 1080.4 | 2.18 | 3.22 | 2.39 | 1595 1938 1669 |
| 1120.4 | 2.48 | 4.69 | 2.47 | 1764 2425 1761 |
| 1160.4 | 2.38 | 1.36 | 2.39 | 1790 1354 1792 |
| 1200.4 | 2.64 | 2.48 | 2.52 | 1951 1889 1906 |
| 1240.4 | 2.77 | 2.82 | 2.59 | 2066 2082 1996 |
| 1280.4 | 2.97 | 3.16 | 2.70 | 2205 2275 2103 |
| 1320.4 | 5.30 | -2.70 | 4.10 | 3039 – 2672 |
| 1360.4 | 2.43 | 2.62 | 2.36 | 2121 2202 2092 |
| 1400.4 | 2.65 | 2.84 | 2.49 | 2281 2358 2212 |
| 1440.4 | 2.74 | 2.94 | 2.54 | 2385 2469 2298 |
| 1480.4 | 2.80 | 3.00 | 2.58 | 2476 2566 2376 |
| 1520.4 | 2.84 | 3.06 | 2.60 | 2561 2657 2451 |
| 1560.4 | 2.87 | 3.10 | 2.62 | 2644 2745 2524 |
| 1600.4 | 2.90 | 3.13 | 2.63 | 2725 2831 2596 |
| 1640.4 | 2.92 | 3.16 | 2.64 | 2804 2915 2667 |
| 1680.4 | 2.94 | 3.18 | 2.65 | 2883 2998 2738 |
| 1720.4 | 2.96 | 3.21 | 2.66 | 2961 3080 2808 |
| 1760.4 | 2.98 | 3.23 | 2.67 | 3038 3162 2878 |
| 1800.4 | 2.99 | 3.24 | 2.68 | 3115 3242 2948 |
| 1840.4 | 3.01 | 3.26 | 2.69 | 3192 3323 3018 |
| 1880.4 | 3.02 | 3.27 | 2.70 | 3268 3402 3087 |
| 1920.4 | 3.03 | 3.29 | 2.70 | 3344 3482 3157 |
| 1960.4 | 3.04 | 3.30 | 2.71 | 3419 3561 3226 |
| 2000.4 | 3.05 | 3.31 | 2.71 | 3495 3640 3295 |
| 2040.4 | 3.06 | 3.32 | 2.72 | 3570 3719 3364 |
| 2080.4 | 3.07 | 3.33 | 2.72 | 3645 3797 3432 |
| 2120.4 | 3.08 | 3.34 | 2.73 | 3720 3875 3501 |
| 2160.4 | 3.09 | 3.35 | 2.73 | 3795 3953 3570 |
| 2200.4 | 3.09 | 3.36 | 2.73 | 3869 4031 3638 |
| 2240.4 | 3.10 | 3.36 | 2.74 | 3944 4109 3707 |
| 2280.4 | 3.11 | 3.37 | 2.74 | 4018 4187 3775 |
| 2320.4 | 3.11 | 3.38 | 2.74 | 4093 4264 3843 |
| 2360.4 | 3.12 | 3.38 | 2.75 | 4167 4342 3912 |
| 2400.4 | 3.12 | 3.39 | 2.75 | 4241 4419 3982 |
| 2440.4 | 3.13 | 3.39 | 2.75 | 4315 4496 4047 |
| 2480.4 | 3.13 | 3.40 | 2.75 | 4389 4573 4116 |
| 2520.4 | 3.14 | 3.40 | 2.76 | 4463 4651 4184 |
| 2560.4 | 3.14 | 3.41 | 2.76 | 4537 4728 4252 |
| 2600.4 | 3.14 | 3.41 | 2.76 | 4610 4804 4320 |
| 2640.4 | 3.15 | 3.42 | 2.76 | 4684 4881 4388 |
| 2680.4 | 3.15 | 3.42 | 2.76 | 4758 4958 4456 |
| 2720.4 | 3.15 | 3.43 | 2.77 | 4831 5035 4524 |
| 2760.4 | 3.16 | 3.43 | 2.77 | 4905 5111 4592 |
| 2800.4 | 3.16 | 3.43 | 2.77 | 4978 5188 4660 |
| 2840.4 | 3.16 | 3.44 | 2.77 | 5052 5265 4728 |
| 2880.4 | 3.17 | 3.44 | 2.77 | 5125 5341 4796 |
| 2920.4 | 3.17 | 3.44 | 2.77 | 5199 5418 4864 |
| 2960.4 | 3.17 | 3.44 | 2.77 | 5272 5494 4931 |
| 3000.4 | 3.17 | 3.45 | 2.78 | 5345 5571 4999 |

Where some of the whole tensor's principal values are negative and others positive the crystal is hyperbolic, and guides light on cones. These are the ranges over which the number of negative values stays the same, leaving out those narrower than 3 cm⁻¹:

| From (cm⁻¹) | To (cm⁻¹) | Signs |
| --- | --- | --- |
| 188 | 199 | one principal value negative |
| 243 | 247 | one principal value negative |
| 255 | 263 | one principal value negative |
| 268 | 272 | one principal value negative |
| 275 | 302 | one principal value negative |
| 320 | 333 | one principal value negative |
| 334 | 341 | one principal value negative |
| 344 | 352 | one principal value negative |
| 368 | 374 | one principal value negative |
| 381 | 385 | one principal value negative |
| 421 | 426 | one principal value negative |
| 452 | 455 | one principal value negative |
| 466 | 480 | one principal value negative |
| 489 | 498 | one principal value negative |
| 507 | 520 | one principal value negative |
| 522 | 525 | two negative |
| 533 | 541 | one principal value negative |
| 549 | 558 | one principal value negative |
| 561 | 565 | two negative |
| 565 | 574 | one principal value negative |
| 581 | 586 | one principal value negative |
| 594 | 601 | two negative |
| 601 | 605 | one principal value negative |
| 612 | 616 | two negative |
| 621 | 625 | all three negative |
| 626 | 630 | two negative |
| 630 | 636 | one principal value negative |
| 642 | 650 | two negative |
| 651 | 675 | one principal value negative |
| 677 | 693 | one principal value negative |
| 695 | 703 | one principal value negative |
| 706 | 739 | one principal value negative |
| 745 | 759 | one principal value negative |
| 969 | 982 | one principal value negative |
| 986 | 992 | one principal value negative |
| 1037 | 1042 | one principal value negative |
| 1139 | 1150 | one principal value negative |
| 1318 | 1323 | one principal value negative |
| 1326 | 1332 | one principal value negative |

A flat face binds a surface polariton near where ε rises through −1, and a small sphere resonates where it rises through −2. Taking each axis as if it were isotropic, and leaving out crossings that lie within 1 cm⁻¹ of a mode with strength along that axis:

| Axis | ε = −1 (cm⁻¹) | ε = −2 (cm⁻¹) |
| --- | --- | --- |
| x | 200, 247, 262, 299, 325, 337, 345, 357, 372, 383, 524, 565, 603, 628, 658, 696, 706, 749, 989, 1040, 1329 | 219, 247, 262, 296, 324, 336, 344, 357, 371, 382, 524, 564, 602, 627, 655, 689, 748, 988, 1039, 1328 |
| y | 161, 404, 426, 455, 484, 504, 528, 539, 558, 567, 598, 631, 644, 979, 1147, 1322 | 160, 404, 426, 454, 483, 504, 527, 535, 557, 563, 596, 627, 643, 977, 1145, 1321 |
| z | 102, 198, 200, 221, 323, 348, 532, 586, 590, 618, 624, 689, 717, 752, 987, 1327 | 102, 197, 219, 323, 347, 532, 586, 589, 617, 623, 687, 713, 750, 987, 1327 |

With a break of under 0.5 cm⁻¹ taken as none, the widest band in which ε is under −1 is 275.4–298.5 cm⁻¹ along x, 506.7–528.2 cm⁻¹ along y and 675.4–688.7 cm⁻¹ along z. Such a band can end within 1 cm⁻¹ of a mode, and so at a crossing that the table leaves out.

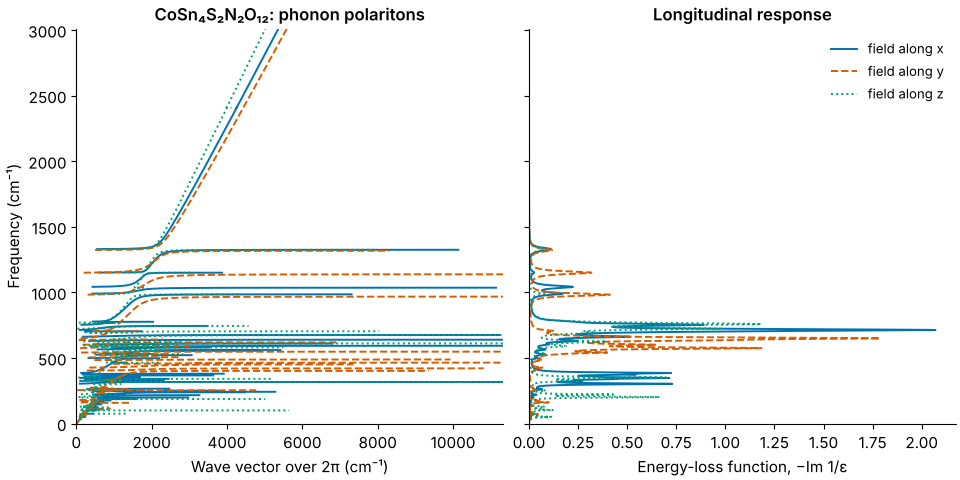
Left: the dispersion of light in polymorph S6 of CoSn4S2N2O12, without damping, for a field along each Cartesian axis. No wave travels where a curve is missing. Right: the energy-loss function with the assumed widths, which peaks at the longitudinal frequencies.

The widest ranges over which it is hyperbolic without a break, on a grid with steps of 0.50 cm⁻¹, are 640–703, 704–739 and 318–352 cm⁻¹.
